# Field gradients at the nuclei: BaZn3Au5, polymorph S248

BaZn3Au5 is treated as an alloy, with no charges.

A nucleus with a spin above 1/2 isn't spherical, so its energy depends on its direction in the gradient of the electric field at its site. That gradient is a traceless tensor, zero at a cubic site, and comes mostly from the atom's own p and d electrons close to the nucleus. It is therefore a sensitive mark of how a site is bonded. Its principal values are ordered so that |Vxx| ≤ |Vyy| ≤ |Vzz|, and it is described by Vzz and the asymmetry η = |Vxx − Vyy|/|Vzz|. The sign of Vzz means little where η is near 1.

VASP finds the tensor from the all-electron density that the PAW method rebuilds inside each atom. The structures are held as they were relaxed in r²SCAN+rVV10, and the dispersion term, which hardly touches the density, is left out here. Each run is made in r²SCAN and again in LAK, a meta-GGA of another design, and the difference is the error bar. Each functional has its own zero of total energy, so the two energies can't be compared. The bar shows how far a value hangs on the functional, and leaves out the error of the structure, vibrations and spin–orbit coupling. Like atoms' values are averaged. A gradient under 0.005×10²¹ V/m² is within the numerical noise, and gets no η or coupling. 

The coupling C_Q = eQVzz/h sets the levels of H = h C_Q [3Iz² − I(I + 1) + η(Ix² − Iy²)]/(4I(2I − 1)), whose transitions in no magnetic field are the lines of quadrupole resonance. Nuclear constants, which are inputs: ⁶⁷Zn, spin 5/2, Q = 122 mb; ¹³⁷Ba, spin 3/2, Q = 236 mb; ¹⁹⁷Au, spin 3/2, Q = 547 mb.

Polymorph S248 has the space group P1 and 18 atoms in its cell. Taken as metals: BaZn3Au5, BaZn2Au5, BaZn2Au3, ZnAu.

For reference, BaZn2Au5, BaZn2Au3 and ZnAu are relaxed in the same way and put through the same calculation. They made up the lowest mixture of competing phases at 0 K in the learned potential of the structure search. DFT may favour another mixture, so a sample that split could hold other phases, with other spectra.

## BaZn3Au5, polymorph S248

Within 0.02 Å its space group is P1, and its cell of 18 atoms has these vectors in Å, which fix x, y and z: a₁ = (5.5351, -0.0433, 0.0119); a₂ = (0.4373, 7.3551, 0.0537); a₃ = (1.2801, 1.4750, 8.9309). Each atom's number in VASP's tables for this cell (a supercell has its own), its site and its fractional coordinates are:

```
  1 Zn1   0.63462 0.67799 0.39710
  2 Zn2   0.03957 0.04943 0.10699
  3 Zn3   0.75950 0.91028 0.90556
  4 Zn4   0.26113 0.89344 0.89287
  5 Zn5   0.32149 0.47015 0.63950
  6 Zn6   0.57678 0.31642 0.43348
  7 Ba1   0.50274 0.39526 0.01405
  8 Ba2   0.09237 0.98381 0.51855
  9 Au1   0.64814 0.02984 0.31619
 10 Au2   0.21582 0.54056 0.36545
 11 Au3   0.83682 0.46219 0.60792
 12 Au4   0.93320 0.70440 0.13865
 13 Au5   0.95464 0.33139 0.22497
 14 Au6   0.54579 0.14252 0.71206
 15 Au7   0.03131 0.21856 0.83242
 16 Au8   0.42988 0.83447 0.14506
 17 Au9   0.03097 0.62077 0.83172
 18 Au10  0.55649 0.76016 0.69201
```

| Site | Atoms in the cell | Neighbours (within 1.2 times either atom's nearest, as they are or scaled by covalent radii, with no atom but hydrogen between; a cation among anions lists only those) |
| --- | --- | --- |
| Zn1 | 1 | 6 Au at 2.57–2.84 Å; 2 Zn at 2.66–2.87 Å; 2 Ba at 3.82–3.87 Å |
| Zn2 | 1 | 5 Au at 2.50–2.67 Å; 2 Zn at 2.57–2.91 Å; 3 Ba at 3.62–3.90 Å |
| Zn3 | 1 | 6 Au at 2.60–2.79 Å; 3 Zn at 2.76–2.91 Å; 3 Ba at 3.71–4.03 Å |
| Zn4 | 1 | 6 Au at 2.57–2.88 Å; 3 Zn at 2.57–2.79 Å; 2 Ba at 3.61–3.87 Å |
| Zn5 | 1 | 7 Au at 2.57–2.82 Å; 2 Zn at 2.58–2.87 Å; 2 Ba at 3.64–3.95 Å |
| Zn6 | 1 | 5 Au at 2.52–2.68 Å; 2 Zn at 2.58–2.66 Å; 3 Ba at 3.64–3.85 Å |
| Ba1 | 1 | 15 Au at 3.33–4.12 Å; 7 Zn at 3.62–4.03 Å |
| Ba2 | 1 | 14 Au at 3.25–4.15 Å; 8 Zn at 3.61–3.95 Å |
| Au1 | 1 | 3 Zn at 2.52–2.67 Å; 2 Au at 2.74–2.80 Å; 3 Ba at 3.25–3.65 Å |
| Au2 | 1 | 3 Zn at 2.60–2.65 Å; 4 Au at 2.75–2.86 Å; 2 Ba at 3.69–3.77 Å; 1 Ba at 4.15 Å |
| Au3 | 1 | 4 Zn at 2.61–2.82 Å; 5 Au at 2.78–2.88 Å; 3 Ba at 3.87–4.07 Å |
| Au4 | 1 | 4 Zn at 2.60–2.88 Å; 5 Au at 2.72–2.97 Å; 2 Ba at 3.80–3.95 Å |
| Au5 | 1 | 2 Zn at 2.50–2.62 Å; 3 Au at 2.72–2.80 Å; 3 Ba at 3.33–3.51 Å |
| Au6 | 1 | 4 Zn at 2.60–2.68 Å; 4 Au at 2.85–3.15 Å; 3 Ba at 3.54–3.62 Å |
| Au7 | 1 | 4 Zn at 2.60–2.74 Å; 4 Au at 2.78–3.15 Å; 3 Ba at 3.47–3.69 Å |
| Au8 | 1 | 4 Zn at 2.57–2.75 Å; 4 Au at 2.74–2.97 Å; 3 Ba at 3.63–4.12 Å |
| Au9 | 1 | 3 Zn at 2.57–2.68 Å; 5 Au at 2.88–3.15 Å; 3 Ba at 3.49–3.55 Å |
| Au10 | 1 | 4 Zn at 2.58–2.84 Å; 4 Au at 2.78–3.15 Å; 3 Ba at 3.41–3.61 Å |

The main run is in r²SCAN, on a 8×6×5 mesh of k-points. Its settings, its last cycles and its gradients are:

```
ENCUT = 600
LASPH = True
EDIFF = 3.6e-06
ISMEAR = 0
SIGMA = 0.1
METAGGA = R2SCAN
LEFG = True

       N       E                     dE             d eps       ncg     rms          rms(c)
DAV:  11    -0.615819880309E+03   -0.36589E-04   -0.14760E-04 60760   0.138E-01    0.531E-02
DAV:  12    -0.615819906728E+03   -0.26419E-04   -0.43121E-05 52080   0.134E-01    0.148E-02
DAV:  13    -0.615819910092E+03   -0.33642E-05   -0.67177E-06 26768   0.471E-02
   1 F= -.61581991E+03 E0= -.61580907E+03  d E =-.216855E-01

Electric field gradients (V/A^2)
---------------------------------------------------------------------
 ion       V_xx      V_yy      V_zz      V_xy      V_xz      V_yz
---------------------------------------------------------------------
   1      14.305    -5.602    -8.703    -5.875    -9.801    25.074
   2      40.132   -36.728    -3.403    24.093     8.850   -16.518
   3      -1.650     8.480    -6.830     8.586    -8.606    23.082
   4       7.744     2.072    -9.817    -3.075     4.061    -9.634
   5      -2.599     7.259    -4.660     7.582     9.474    -9.302
   6      24.952   -20.987    -3.966    19.312    -3.789   -26.537
   7     -33.158    44.863   -11.705     8.369    11.550   -11.818
   8     -44.404    49.261    -4.857    15.677     0.692     9.346
   9     143.641  -266.408   122.766  -187.214   107.523   -65.561
  10     -86.125   154.872   -68.747   -64.339  -104.079    64.918
  11     -46.923    22.932    23.991     4.919   -75.173    34.514
  12      16.808   -18.620     1.811    39.972   -15.996    80.223
  13     129.349  -293.832   164.483  -163.542    87.771   -40.820
  14      30.881  -143.644   112.764     7.145   -12.098   185.316
  15      39.287   -97.306    58.019     2.162   -25.434   203.658
  16    -106.709   158.473   -51.764   -19.536   -75.229    52.701
  17      50.790  -110.243    59.453   -39.468    17.102  -207.932
  18      51.556  -149.027    97.471    -1.502    50.438  -184.483
```

For an error bar it is repeated in LAK, on a 8×6×5 mesh of k-points. Its settings, its last cycles and its gradients are:

```
ENCUT = 600
LASPH = True
EDIFF = 3.6e-06
ISMEAR = 0
SIGMA = 0.1
METAGGA = LAK
LEFG = True

       N       E                     dE             d eps       ncg     rms          rms(c)
DAV:  12     0.716844506776E+03   -0.62020E-04   -0.84637E-05 63792   0.133E-01    0.171E-02
DAV:  13     0.716844521451E+03    0.14675E-04   -0.23746E-05 37088   0.836E-02    0.142E-02
DAV:  14     0.716844522210E+03    0.75865E-06   -0.37061E-06 25376   0.443E-02
   1 F= 0.71684452E+03 E0= 0.71685515E+03  d E =-.212558E-01

Electric field gradients (V/A^2)
---------------------------------------------------------------------
 ion       V_xx      V_yy      V_zz      V_xy      V_xz      V_yz
---------------------------------------------------------------------
   1      14.379    -6.869    -7.510    -5.349    -9.411    26.347
   2      41.051   -36.789    -4.262    24.745     7.725   -18.809
   3      -3.964    10.008    -6.044     8.821    -9.080    23.204
   4       5.372     3.974    -9.346    -2.741     3.250   -10.613
   5      -1.926     7.088    -5.161     8.035    10.969    -9.383
   6      26.242   -22.434    -3.808    19.297    -3.568   -28.000
   7     -40.593    51.775   -11.182     9.929    12.488   -11.707
   8     -53.194    59.152    -5.959    18.054     0.090    11.910
   9     157.354  -291.033   133.679  -183.573   121.010   -65.512
  10    -101.405   165.464   -64.060   -58.666  -115.078    61.534
  11     -56.978    32.022    24.955     8.131   -92.053    35.550
  12      22.163   -15.970    -6.193    41.979   -11.831    87.992
  13     134.339  -304.965   170.625  -155.841   100.685   -49.875
  14      41.545  -150.661   109.116    22.136   -23.936   209.896
  15      52.686  -111.247    58.561    -5.059   -21.026   224.720
  16    -104.226   173.881   -69.656    -9.430   -83.715    59.025
  17      61.223  -130.794    69.571   -37.262    21.695  -220.713
  18      57.805  -149.514    91.709   -10.932    46.930  -202.727
```

At Au5, atom 13 of the table, the tensor's principal values are 78.16, 271.72 and -349.88 V/Å². As 1 V/Å² is 10²⁰ V/m², Vzz = -34.988×10²¹ V/m², and η = |7.816 − (27.172)|/34.988 = 0.55. Its coupling is C_Q = eQVzz/h = 0.02418 × (547) × (-34.988) = -462.765 MHz.

| Site | Atoms | Vzz (10²¹ V/m²) | η |
| --- | --- | --- | --- |
| Zn1 | 1 | -3.249 ± 0.123 | 0.68 ± 0.05 |
| Zn2 | 1 | -5.077 ± 0.171 | 0.87 ± 0.02 |
| Zn3 | 1 | -2.881 ± 0.006 | 0.76 ± 0.09 |
| Zn4 | 1 | -1.538 ± 0.005 | 0.60 ± 0.01 |
| Zn5 | 1 | -1.870 ± 0.152 | 0.37 ± 0.12 |
| Zn6 | 1 | -4.312 ± 0.221 | 0.71 ± 0.04 |
| Ba1 | 1 | +4.768 ± 0.682 | 0.68 ± 0.05 |
| Ba2 | 1 | +5.331 ± 1.065 | 0.76 ± 0.01 |
| Au1 | 1 | -34.016 ± 1.740 | 0.78 ± 0.02 |
| Au2 | 1 | +20.245 ± 0.466 | 0.80 ± 0.13 |
| Au3 | 1 | -9.893 ± 2.240 | 0.69 ± 0.12 |
| Au4 | 1 | -10.313 ± 0.750 | 0.49 ± 0.04 |
| Au5 | 1 | -34.988 ± 0.532 | 0.55 ± 0.07 |
| Au6 | 1 | -24.130 ± 2.938 | 0.74 ± 0.07 |
| Au7 | 1 | -23.856 ± 2.820 | 0.68 ± 0.06 |
| Au8 | 1 | +17.596 ± 1.434 | 0.82 ± 0.02 |
| Au9 | 1 | -25.177 ± 2.238 | 0.65 ± 0.04 |
| Au10 | 1 | -24.934 ± 1.604 | 0.68 ± 0.02 |

| Site | Nucleus | C_Q (MHz) | Lines with no applied or hyperfine field (MHz) |
| --- | --- | --- | --- |
| Zn1 | ⁶⁷Zn | -9.59 ± 0.36 | 2.04, 2.67 |
| Zn2 | ⁶⁷Zn | -14.98 ± 0.50 | 3.62, 4.05 |
| Zn3 | ⁶⁷Zn | -8.50 ± 0.02 | 1.90, 2.34 |
| Zn4 | ⁶⁷Zn | -4.54 ± 0.02 | 0.91, 1.28 |
| Zn5 | ⁶⁷Zn | -5.52 ± 0.45 | 0.94, 1.61 |
| Zn6 | ⁶⁷Zn | -12.72 ± 0.65 | 2.76, 3.53 |
| Ba1 | ¹³⁷Ba | +27.21 ± 3.89 | 14.61 |
| Ba2 | ¹³⁷Ba | +30.4 ± 6.1 | 16.6 |
| Au1 | ¹⁹⁷Au | -449.9 ± 23.0 | 246.6 |
| Au2 | ¹⁹⁷Au | +267.8 ± 6.2 | 147.4 |
| Au3 | ¹⁹⁷Au | -130.9 ± 29.6 | 70.5 |
| Au4 | ¹⁹⁷Au | -136.4 ± 9.9 | 70.8 |
| Au5 | ¹⁹⁷Au | -462.8 ± 7.0 | 242.9 |
| Au6 | ¹⁹⁷Au | -319.2 ± 38.9 | 173.6 |
| Au7 | ¹⁹⁷Au | -315.5 ± 37.3 | 169.6 |
| Au8 | ¹⁹⁷Au | +232.7 ± 19.0 | 128.7 |
| Au9 | ¹⁹⁷Au | -333.0 ± 29.6 | 177.8 |
| Au10 | ¹⁹⁷Au | -329.8 ± 21.2 | 177.1 |

## BaZn2Au5, a competing phase

Within 0.02 Å its space group is Pnma, and its cell of 32 atoms has these vectors in Å, which fix x, y and z: a₁ = (0.0000, -7.1296, 0.0000); a₂ = (-9.0284, 0.0000, 0.0000); a₃ = (0.0000, 0.0000, -10.0341). Each atom's number in VASP's tables for this cell (a supercell has its own), its site and its fractional coordinates are:

```
  1 Zn1   0.25000 0.05874 0.62117
  2 Zn1   0.25000 0.55874 0.87883
  3 Zn1   0.75000 0.94126 0.37883
  4 Zn1   0.75000 0.44126 0.12117
  5 Zn2   0.25000 0.34759 0.48558
  6 Zn2   0.25000 0.84759 0.01442
  7 Zn2   0.75000 0.65242 0.51441
  8 Zn2   0.75000 0.15242 0.98558
  9 Ba1   0.25000 0.25513 0.12399
 10 Ba1   0.25000 0.75513 0.37601
 11 Ba1   0.75000 0.74487 0.87601
 12 Ba1   0.75000 0.24487 0.62399
 13 Au1   0.05508 0.10854 0.39921
 14 Au1   0.44491 0.60854 0.10079
 15 Au1   0.55509 0.89146 0.60079
 16 Au1   0.94492 0.39146 0.89921
 17 Au1   0.94492 0.89146 0.60079
 18 Au1   0.55509 0.39146 0.89921
 19 Au1   0.44491 0.10854 0.39921
 20 Au1   0.05508 0.60854 0.10079
 21 Au2   0.04250 0.05439 0.86338
 22 Au2   0.45750 0.55439 0.63662
 23 Au2   0.54250 0.94561 0.13662
 24 Au2   0.95750 0.44561 0.36338
 25 Au2   0.95750 0.94561 0.13662
 26 Au2   0.54250 0.44561 0.36338
 27 Au2   0.45750 0.05439 0.86338
 28 Au2   0.04250 0.55439 0.63662
 29 Au3   0.25000 0.30281 0.74409
 30 Au3   0.25000 0.80281 0.75591
 31 Au3   0.75000 0.69719 0.25591
 32 Au3   0.75000 0.19719 0.24409
```

| Site | Atoms in the cell | Neighbours (within 1.2 times either atom's nearest, as they are or scaled by covalent radii, with no atom but hydrogen between; a cation among anions lists only those) |
| --- | --- | --- |
| Zn1 | 4 | 8 Au at 2.53–2.85 Å; 1 Zn at 2.94 Å; 3 Ba at 3.68–3.94 Å |
| Zn2 | 4 | 7 Au at 2.58–2.82 Å; 1 Zn at 2.94 Å; 4 Ba at 3.72–3.94 Å |
| Ba1 | 4 | 15 Au at 3.36–3.84 Å; 7 Zn at 3.68–3.94 Å |
| Au1 | 8 | 3 Zn at 2.66–2.71 Å; 5 Au at 2.78–3.14 Å; 3 Ba at 3.36–3.49 Å |
| Au2 | 8 | 3 Zn at 2.58–2.85 Å; 6 Au at 2.92–3.14 Å; 3 Ba at 3.49–3.62 Å |
| Au3 | 4 | 3 Zn at 2.53–2.68 Å; 6 Au at 2.79–2.94 Å; 3 Ba at 3.80–3.84 Å |

The main run is in r²SCAN, on a 6×5×4 mesh of k-points. Its settings, its last cycles and its gradients are:

```
ENCUT = 600
LASPH = True
EDIFF = 6.4e-06
ISMEAR = 0
SIGMA = 0.1
METAGGA = R2SCAN
LEFG = True

       N       E                     dE             d eps       ncg     rms          rms(c)
DAV:  15    -0.119572019498E+04    0.12481E-03   -0.10859E-03 33232   0.470E-01    0.135E-01
DAV:  16    -0.119572025473E+04   -0.59758E-04   -0.21784E-04 31240   0.990E-02    0.116E-01
DAV:  17    -0.119572025646E+04   -0.17271E-05   -0.53515E-06 12864   0.318E-02
   1 F= -.11957203E+04 E0= -.11956952E+04  d E =-.500969E-01

Electric field gradients (V/A^2)
---------------------------------------------------------------------
 ion       V_xx      V_yy      V_zz      V_xy      V_xz      V_yz
---------------------------------------------------------------------
   1     -13.132    14.406    -1.274     0.000    -6.662    -0.000
   2     -13.132    14.406    -1.274     0.000     6.662    -0.000
   3     -13.132    14.406    -1.274     0.000    -6.662    -0.000
   4     -13.132    14.406    -1.274     0.000     6.662    -0.000
   5      14.355    -8.923    -5.431    -0.000     2.012     0.000
   6      14.355    -8.923    -5.431    -0.000    -2.012     0.000
   7      14.355    -8.923    -5.431     0.000     2.012    -0.000
   8      14.355    -8.923    -5.431     0.000    -2.012     0.000
   9     -12.244    26.264   -14.020    -0.000    14.477     0.000
  10     -12.244    26.264   -14.020     0.000   -14.477     0.000
  11     -12.244    26.264   -14.020     0.000    14.477     0.000
  12     -12.244    26.264   -14.020    -0.000   -14.477     0.000
  13      30.315  -125.027    94.712   -84.673    79.987  -153.968
  14      30.315  -125.027    94.712    84.673   -79.987  -153.968
  15      30.315  -125.027    94.712    84.673    79.987   153.968
  16      30.315  -125.027    94.712   -84.673   -79.987   153.968
  17      30.315  -125.027    94.712   -84.673    79.987  -153.968
  18      30.315  -125.027    94.712    84.673   -79.987  -153.968
  19      30.315  -125.027    94.712    84.673    79.987   153.968
  20      30.315  -125.027    94.712   -84.673   -79.987   153.968
  21     -15.748    29.490   -13.743    70.523    28.136   133.413
  22     -15.748    29.490   -13.743   -70.523   -28.136   133.413
  23     -15.748    29.490   -13.743   -70.523    28.136  -133.413
  24     -15.748    29.490   -13.743    70.523   -28.136  -133.413
  25     -15.748    29.490   -13.743    70.523    28.136   133.413
  26     -15.748    29.490   -13.743   -70.523   -28.136   133.413
  27     -15.748    29.490   -13.743   -70.523    28.136  -133.413
  28     -15.748    29.490   -13.743    70.523   -28.136  -133.413
  29     -59.558    40.847    18.711     0.000   -49.172    -0.000
  30     -59.558    40.847    18.711    -0.000    49.172     0.000
  31     -59.558    40.847    18.711    -0.000   -49.172     0.000
  32     -59.558    40.847    18.711     0.000    49.172    -0.000
```

For an error bar it is repeated in LAK, on a 6×5×4 mesh of k-points. Its settings, its last cycles and its gradients are:

```
ENCUT = 600
LASPH = True
EDIFF = 6.4e-06
ISMEAR = 0
SIGMA = 0.1
METAGGA = LAK
LEFG = True

       N       E                     dE             d eps       ncg     rms          rms(c)
DAV:  14     0.137502744918E+04   -0.46743E-03   -0.12797E-03 37800   0.271E-01    0.775E-02
DAV:  15     0.137502733042E+04   -0.11876E-03   -0.17504E-04 33504   0.117E-01    0.310E-02
DAV:  16     0.137502733452E+04    0.40921E-05   -0.20098E-05 15400   0.548E-02
   1 F= 0.13750273E+04 E0= 0.13750493E+04  d E =-.439982E-01

Electric field gradients (V/A^2)
---------------------------------------------------------------------
 ion       V_xx      V_yy      V_zz      V_xy      V_xz      V_yz
---------------------------------------------------------------------
   1     -16.730    16.307     0.424     0.000    -7.052    -0.000
   2     -16.730    16.307     0.424     0.000     7.052    -0.000
   3     -16.730    16.307     0.424     0.000    -7.052    -0.000
   4     -16.730    16.307     0.424     0.000     7.052    -0.000
   5      15.365    -8.663    -6.702     0.000     4.699     0.000
   6      15.365    -8.663    -6.702    -0.000    -4.699     0.000
   7      15.365    -8.663    -6.702    -0.000     4.699     0.000
   8      15.365    -8.663    -6.702    -0.000    -4.699    -0.000
   9     -11.972    28.644   -16.672    -0.000    17.461     0.000
  10     -11.972    28.644   -16.672     0.000   -17.461     0.000
  11     -11.972    28.644   -16.672     0.000    17.461    -0.000
  12     -11.972    28.644   -16.672    -0.000   -17.461     0.000
  13      35.151  -138.044   102.893   -96.121    76.549  -158.217
  14      35.151  -138.044   102.893    96.121   -76.549  -158.217
  15      35.151  -138.044   102.893    96.121    76.549   158.217
  16      35.151  -138.044   102.893   -96.121   -76.549   158.217
  17      35.151  -138.044   102.893   -96.121    76.549  -158.217
  18      35.151  -138.044   102.893    96.121   -76.549  -158.217
  19      35.151  -138.044   102.893    96.121    76.549   158.217
  20      35.151  -138.044   102.893   -96.121   -76.549   158.217
  21      -7.106    19.293   -12.188    79.434    28.510   138.597
  22      -7.106    19.293   -12.188   -79.434   -28.510   138.597
  23      -7.106    19.293   -12.188   -79.434    28.510  -138.597
  24      -7.106    19.293   -12.188    79.434   -28.510  -138.597
  25      -7.106    19.293   -12.188    79.434    28.510   138.597
  26      -7.106    19.293   -12.188   -79.434   -28.510   138.597
  27      -7.106    19.293   -12.188   -79.434    28.510  -138.597
  28      -7.106    19.293   -12.188    79.434   -28.510  -138.597
  29     -61.976    63.098    -1.122     0.000   -76.711    -0.000
  30     -61.976    63.098    -1.122    -0.000    76.711     0.000
  31     -61.976    63.098    -1.122    -0.000   -76.711    -0.000
  32     -61.976    63.098    -1.122    -0.000    76.711     0.000
```

At Au1, atom 13 of the table, the tensor's principal values are -22.80, -211.41 and 234.21 V/Å². As 1 V/Å² is 10²⁰ V/m², Vzz = 23.421×10²¹ V/m², and η = |-2.280 − (-21.141)|/23.421 = 0.81. Its coupling is C_Q = eQVzz/h = 0.02418 × (547) × (23.421) = 309.774 MHz.

| Site | Atoms | Vzz (10²¹ V/m²) | η |
| --- | --- | --- | --- |
| Zn1 | 4 | -1.612 ± 0.314 | 0.79 ± 0.09 |
| Zn2 | 4 | +1.456 ± 0.177 | 0.23 ± 0.16 |
| Ba1 | 4 | -2.764 ± 0.430 | 0.90 ± 0.11 |
| Au1 | 8 | +23.421 ± 0.848 | 0.81 ± 0.07 |
| Au2 | 8 | +17.103 ± 0.587 | 0.56 ± 0.08 |
| Au3 | 4 | -8.327 ± 3.081 | 0.02 ± 0.09 |

| Site | Nucleus | C_Q (MHz) | Lines with no applied or hyperfine field (MHz) |
| --- | --- | --- | --- |
| Zn1 | ⁶⁷Zn | -4.76 ± 0.92 | 1.09, 1.30 |
| Zn2 | ⁶⁷Zn | +4.29 ± 0.52 | 0.68, 1.28 |
| Ba1 | ¹³⁷Ba | -15.77 ± 2.46 | 8.89 |
| Au1 | ¹⁹⁷Au | +309.8 ± 11.2 | 170.8 |
| Au2 | ¹⁹⁷Au | +226.2 ± 7.8 | 118.8 |
| Au3 | ¹⁹⁷Au | -110.1 ± 40.7 | 55.1 |

## BaZn2Au3, a competing phase

Within 0.02 Å its space group is Cmcm, and its cell of 12 atoms has these vectors in Å, which fix x, y and z: a₁ = (0.0000, 0.0000, 5.4864); a₂ = (5.4653, -4.2637, 0.0000); a₃ = (5.4653, 4.2637, 0.0000). Each atom's number in VASP's tables for this cell (a supercell has its own), its site and its fractional coordinates are:

```
  1 Zn1   0.50000 0.70260 0.70260
  2 Zn1   0.50000 0.29740 0.29740
  3 Zn1   0.00000 0.70260 0.70260
  4 Zn1   0.00000 0.29740 0.29740
  5 Ba1   0.75000 0.17607 0.82393
  6 Ba1   0.25000 0.82393 0.17607
  7 Au1   0.75000 0.59127 0.02510
  8 Au1   0.75000 0.97490 0.40873
  9 Au2   0.75000 0.56966 0.43034
 10 Au2   0.25000 0.43034 0.56966
 11 Au1   0.25000 0.02509 0.59127
 12 Au1   0.25000 0.40873 0.97491
```

| Site | Atoms in the cell | Neighbours (within 1.2 times either atom's nearest, as they are or scaled by covalent radii, with no atom but hydrogen between; a cation among anions lists only those) |
| --- | --- | --- |
| Zn1 | 4 | 6 Au at 2.58–2.78 Å; 2 Zn at 2.74 Å; 4 Ba at 3.80–3.83 Å |
| Ba1 | 2 | 9 Au at 3.36–3.50 Å; 8 Zn at 3.80–3.83 Å; 2 Au at 3.95 Å; 2 Ba at 4.07 Å |
| Au1 | 4 | 4 Zn at 2.58–2.78 Å; 3 Au at 2.78–3.08 Å; 3 Ba at 3.47–3.49 Å; 1 Ba at 3.95 Å |
| Au2 | 2 | 4 Zn at 2.67 Å; 4 Au at 2.78–2.99 Å; 3 Ba at 3.36–3.50 Å |

The main run is in r²SCAN, on a 8×6×6 mesh of k-points. Its settings, its last cycles and its gradients are:

```
ENCUT = 600
LASPH = True
EDIFF = 2.4e-06
ISMEAR = 0
SIGMA = 0.1
METAGGA = R2SCAN
LEFG = True

       N       E                     dE             d eps       ncg     rms          rms(c)
DAV:   9    -0.397350054096E+03    0.27146E-04   -0.12941E-04 17944   0.356E-01    0.114E-02
DAV:  10    -0.397350055381E+03   -0.12852E-05   -0.38388E-05 18136   0.762E-02    0.128E-02
DAV:  11    -0.397350056998E+03   -0.16163E-05   -0.64752E-06  9992   0.325E-02
   1 F= -.39735006E+03 E0= -.39733955E+03  d E =-.210092E-01

Electric field gradients (V/A^2)
---------------------------------------------------------------------
 ion       V_xx      V_yy      V_zz      V_xy      V_xz      V_yz
---------------------------------------------------------------------
   1       7.408    -4.199    -3.209    -0.000     0.000   -13.644
   2       7.408    -4.199    -3.209    -0.000    -0.000   -13.644
   3       7.408    -4.199    -3.209    -0.000    -0.000    13.644
   4       7.408    -4.199    -3.209    -0.000     0.000    13.644
   5     -49.774    62.528   -12.754     0.000    -0.000     0.000
   6     -49.774    62.528   -12.754     0.000    -0.000    -0.000
   7     156.136  -167.808    11.673  -199.033    -0.000     0.000
   8     156.136  -167.808    11.673   199.033     0.000     0.000
   9    -206.347   172.285    34.063    -0.000     0.000    -0.000
  10    -206.347   172.285    34.063    -0.000     0.000     0.000
  11     156.136  -167.808    11.673   199.033    -0.000    -0.000
  12     156.136  -167.808    11.673  -199.033    -0.000     0.000
```

For an error bar it is repeated in LAK, on a 8×6×6 mesh of k-points. Its settings, its last cycles and its gradients are:

```
ENCUT = 600
LASPH = True
EDIFF = 2.4e-06
ISMEAR = 0
SIGMA = 0.1
METAGGA = LAK
LEFG = True

       N       E                     dE             d eps       ncg     rms          rms(c)
DAV:  11     0.462579675163E+03    0.48285E-05   -0.93125E-06 11232   0.428E-02    0.484E-03
DAV:  12     0.462579677640E+03    0.24767E-05   -0.14955E-06  8680   0.236E-02    0.226E-03
DAV:  13     0.462579678254E+03    0.61406E-06   -0.10463E-06  8568   0.140E-02
   1 F= 0.46257968E+03 E0= 0.46258985E+03  d E =-.203415E-01

Electric field gradients (V/A^2)
---------------------------------------------------------------------
 ion       V_xx      V_yy      V_zz      V_xy      V_xz      V_yz
---------------------------------------------------------------------
   1       7.852    -1.984    -5.868     0.000     0.000   -13.775
   2       7.852    -1.984    -5.868    -0.000    -0.000   -13.775
   3       7.852    -1.984    -5.868     0.000    -0.000    13.775
   4       7.852    -1.984    -5.868     0.000     0.000    13.775
   5     -51.109    63.603   -12.494     0.000    -0.000     0.000
   6     -51.109    63.603   -12.494    -0.000    -0.000    -0.000
   7     176.167  -203.002    26.835  -205.399    -0.000     0.000
   8     176.167  -203.002    26.835   205.399     0.000    -0.000
   9    -244.590   203.086    41.504    -0.000     0.000    -0.000
  10    -244.590   203.086    41.504     0.000     0.000     0.000
  11     176.167  -203.002    26.835   205.399    -0.000    -0.000
  12     176.167  -203.002    26.835  -205.399    -0.000    -0.000
```

At Au1, atom 7 of the table, the tensor's principal values are 11.67, 250.77 and -262.45 V/Å². As 1 V/Å² is 10²⁰ V/m², Vzz = -26.245×10²¹ V/m², and η = |1.167 − (25.077)|/26.245 = 0.91. Its coupling is C_Q = eQVzz/h = 0.02418 × (547) × (-26.245) = -347.123 MHz.

| Site | Atoms | Vzz (10²¹ V/m²) | η |
| --- | --- | --- | --- |
| Zn1 | 4 | -1.736 ± 0.048 | 0.15 ± 0.03 |
| Ba1 | 2 | +6.253 ± 0.108 | 0.59 ± 0.02 |
| Au1 | 4 | -26.245 ± 3.049 | 0.91 ± 0.09 |
| Au2 | 2 | -20.635 ± 3.824 | 0.67 ± 0.01 |

| Site | Nucleus | C_Q (MHz) | Lines with no applied or hyperfine field (MHz) |
| --- | --- | --- | --- |
| Zn1 | ⁶⁷Zn | -5.12 ± 0.14 | 0.79, 1.53 |
| Ba1 | ¹³⁷Ba | +35.7 ± 0.6 | 18.9 |
| Au1 | ¹⁹⁷Au | -347.1 ± 40.3 | 196.1 |
| Au2 | ¹⁹⁷Au | -272.9 ± 50.6 | 146.3 |

## ZnAu, a competing phase

Within 0.02 Å its space group is P213, and its cell of 8 atoms has these vectors in Å, which fix x, y and z: a₁ = (5.0044, 0.0000, 0.0000); a₂ = (0.0000, 5.0044, 0.0000); a₃ = (0.0000, 0.0000, 5.0044). Each atom's number in VASP's tables for this cell (a supercell has its own), its site and its fractional coordinates are:

```
  1 Zn1   0.65381 0.84619 0.15381
  2 Zn1   0.84619 0.15381 0.65381
  3 Zn1   0.15381 0.65381 0.84619
  4 Zn1   0.34619 0.34619 0.34619
  5 Au1   0.34753 0.15247 0.84753
  6 Au1   0.15247 0.84753 0.34753
  7 Au1   0.84753 0.34753 0.15247
  8 Au1   0.65247 0.65247 0.65247
```

| Site | Atoms in the cell | Neighbours (within 1.2 times either atom's nearest, as they are or scaled by covalent radii, with no atom but hydrogen between; a cation among anions lists only those) |
| --- | --- | --- |
| Zn1 | 4 | 7 Au at 2.65–2.69 Å; 6 Zn at 3.09 Å |
| Au1 | 4 | 7 Zn at 2.65–2.69 Å; 6 Au at 3.09 Å |

The main run is in r²SCAN, on a 8×8×8 mesh of k-points. Its settings, its last cycles and its gradients are:

```
ENCUT = 600
LASPH = True
EDIFF = 1.6e-06
ISMEAR = 0
SIGMA = 0.1
METAGGA = R2SCAN
LEFG = True

       N       E                     dE             d eps       ncg     rms          rms(c)
DAV:   8    -0.236983405489E+03    0.20295E-04   -0.32684E-05  7504   0.235E-01    0.438E-03
DAV:   9    -0.236983402498E+03    0.29914E-05   -0.51260E-06  5352   0.515E-02    0.479E-03
DAV:  10    -0.236983402113E+03    0.38475E-06   -0.18919E-06  4208   0.549E-02
   1 F= -.23698340E+03 E0= -.23697916E+03  d E =-.849227E-02

Electric field gradients (V/A^2)
---------------------------------------------------------------------
 ion       V_xx      V_yy      V_zz      V_xy      V_xz      V_yz
---------------------------------------------------------------------
   1      -0.000    -0.000     0.000    11.338   -11.338    11.338
   2       0.000    -0.000     0.000    11.338    11.338   -11.338
   3       0.000    -0.000     0.000   -11.338    11.338    11.338
   4       0.000    -0.000     0.000   -11.338   -11.338   -11.338
   5      -0.000    -0.000     0.000    29.293   -29.293    29.293
   6      -0.000    -0.000     0.000    29.293    29.293   -29.293
   7      -0.000    -0.000     0.000   -29.293    29.293    29.293
   8       0.000    -0.000     0.000   -29.293   -29.293   -29.293
```

For an error bar it is repeated in LAK, on a 8×8×8 mesh of k-points. Its settings, its last cycles and its gradients are:

```
ENCUT = 600
LASPH = True
EDIFF = 1.6e-06
ISMEAR = 0
SIGMA = 0.1
METAGGA = LAK
LEFG = True

       N       E                     dE             d eps       ncg     rms          rms(c)
DAV:  10     0.283434881328E+03   -0.14621E-04   -0.38198E-06  5104   0.439E-02    0.292E-03
DAV:  11     0.283434856058E+03   -0.25271E-04   -0.10688E-06  4040   0.192E-02    0.286E-03
DAV:  12     0.283434856339E+03    0.28107E-06   -0.86314E-07  4008   0.252E-02
   1 F= 0.28343486E+03 E0= 0.28343915E+03  d E =-.859529E-02

Electric field gradients (V/A^2)
---------------------------------------------------------------------
 ion       V_xx      V_yy      V_zz      V_xy      V_xz      V_yz
---------------------------------------------------------------------
   1      -0.000     0.000     0.000    11.156   -11.156    11.156
   2       0.000    -0.000     0.000    11.156    11.156   -11.156
   3      -0.000    -0.000     0.000   -11.156    11.156    11.156
   4      -0.000    -0.000     0.000   -11.156   -11.156   -11.156
   5       0.000    -0.000     0.000    35.382   -35.382    35.382
   6       0.000    -0.000     0.000    35.382    35.382   -35.382
   7       0.000    -0.000     0.000   -35.382    35.382    35.382
   8       0.000    -0.000     0.000   -35.382   -35.382   -35.382
```

At Au1, atom 5 of the table, the tensor's principal values are 29.29, 29.29 and -58.59 V/Å². As 1 V/Å² is 10²⁰ V/m², Vzz = -5.859×10²¹ V/m², and η = |2.929 − (2.929)|/5.859 = 0.00. Its coupling is C_Q = eQVzz/h = 0.02418 × (547) × (-5.859) = -77.488 MHz.

| Site | Atoms | Vzz (10²¹ V/m²) | η |
| --- | --- | --- | --- |
| Zn1 | 4 | -2.268 ± 0.036 | 0.00 ± <0.01 |
| Au1 | 4 | -5.859 ± 1.218 | 0.00 ± <0.01 |

| Site | Nucleus | C_Q (MHz) | Lines with no applied or hyperfine field (MHz) |
| --- | --- | --- | --- |
| Zn1 | ⁶⁷Zn | -6.69 ± 0.11 | 1.00, 2.01 |
| Au1 | ¹⁹⁷Au | -77.5 ± 16.1 | 38.7 |

## Mössbauer parameters from our DFT code

A Mössbauer spectrum senses three things at a nucleus. The electrons' density there moves the centre of the lines, which is the isomer shift. An electric field gradient splits them through the nucleus's quadrupole moment, and a magnetic field splits them through its magnetic moment.

The VASP runs don't give the electrons' total density at a nucleus, so a second plane-wave program, our DFT code, was given the same cell and atomic positions for S248, BaZn2Au5, BaZn2Au3 and ZnAu. It was set to use r²SCAN and HSE06, a cutoff of 500 eV, Gaussian smearing and no spin–orbit coupling, with the atoms held still. Its PAW datasets are its own defaults, not VASP's. It was given no Hubbard U. HSE06 wasn't run for S248 and BaZn2Au5, as this study leaves it out for a phase that is taken as a metal and has more than 12 atoms in its cell.

Our DFT code returns values at every nucleus. Those at Zn, which this study treats as a Mössbauer element, are listed below, rounded and with the atoms numbered as in VASP's tables. The column 'density' is the electrons' density at the nucleus in e/Å³. The last six columns are the Cartesian components of the electric field gradient in 10²¹ V/m².

```
S248, r²SCAN, 6×4×4 k-points, smearing of 0.1 eV
warnings on these values: gradients_without_spin_orbit
atom site       density       xx       yy       zz       xy       xz       yz
   1 Zn1     166460.613    1.468   -0.525   -0.943   -0.621   -0.990    2.430
   2 Zn2     166465.472    4.055   -3.707   -0.347    2.523    0.864   -1.522
   3 Zn3     166460.768   -0.106    0.818   -0.712    0.890   -0.784    2.345
   4 Zn4     166459.814    0.845    0.170   -1.015   -0.313    0.425   -0.884
   5 Zn5     166458.974   -0.290    0.768   -0.478    0.795    0.868   -0.906
   6 Zn6     166465.604    2.587   -2.152   -0.435    1.947   -0.460   -2.631
```

```
BaZn2Au5, r²SCAN, 5×4×3 k-points, smearing of 0.1 eV
warnings on these values: gradients_without_spin_orbit
atom site       density       xx       yy       zz       xy       xz       yz
   1 Zn1     166458.673   -1.312    1.468   -0.155    0.000   -0.699    0.000
   2 Zn1     166458.673   -1.312    1.468   -0.155    0.000    0.699    0.000
   3 Zn1     166458.673   -1.312    1.468   -0.155    0.000   -0.699    0.000
   4 Zn1     166458.673   -1.312    1.468   -0.155    0.000    0.699    0.000
   5 Zn2     166459.269    1.440   -0.913   -0.527    0.000    0.291    0.000
   6 Zn2     166459.269    1.440   -0.913   -0.527    0.000   -0.291    0.000
   7 Zn2     166459.269    1.440   -0.913   -0.527    0.000    0.291    0.000
   8 Zn2     166459.269    1.440   -0.913   -0.527    0.000   -0.291    0.000
```

```
BaZn2Au3, r²SCAN, 6×5×5 k-points, smearing of 0.1 eV
warnings on these values: gradients_without_spin_orbit
atom site       density       xx       yy       zz       xy       xz       yz
   1 Zn1     166461.371    0.774   -0.413   -0.361    0.000    0.000   -1.438
   2 Zn1     166461.371    0.774   -0.413   -0.361    0.000    0.000   -1.438
   3 Zn1     166461.371    0.774   -0.413   -0.361    0.000    0.000    1.438
   4 Zn1     166461.371    0.774   -0.413   -0.361    0.000    0.000    1.438

BaZn2Au3, HSE06, 4×3×3 k-points, smearing of 0.1 eV
warnings on these values: gradients_without_spin_orbit, filled_band_counts_differ_across_k_points
atom site       density       xx       yy       zz       xy       xz       yz
   1 Zn1     166419.750    0.901   -0.641   -0.260    0.000    0.000   -1.119
   2 Zn1     166419.750    0.901   -0.641   -0.260    0.000    0.000   -1.119
   3 Zn1     166419.750    0.901   -0.641   -0.260    0.000    0.000    1.119
   4 Zn1     166419.750    0.901   -0.641   -0.260    0.000    0.000    1.119
```

```
ZnAu, r²SCAN, 6×6×6 k-points, smearing of 0.1 eV
warnings on these values: gradients_without_spin_orbit
atom site       density       xx       yy       zz       xy       xz       yz
   1 Zn1     166455.379    0.000    0.000    0.000    1.164   -1.164    1.164
   2 Zn1     166455.379    0.000    0.000    0.000    1.164    1.164   -1.164
   3 Zn1     166455.379    0.000    0.000    0.000   -1.164    1.164    1.164
   4 Zn1     166455.379    0.000    0.000    0.000   -1.164   -1.164   -1.164

ZnAu, HSE06, 6×6×6 k-points, smearing of 0.1 eV
warnings on these values: gradients_without_spin_orbit, filled_band_counts_differ_across_k_points
atom site       density       xx       yy       zz       xy       xz       yz
   1 Zn1     166414.010    0.000    0.000    0.000    1.230   -1.230    1.230
   2 Zn1     166414.010    0.000    0.000    0.000    1.230    1.230   -1.230
   3 Zn1     166414.010    0.000    0.000    0.000   -1.230    1.230    1.230
   4 Zn1     166414.010    0.000    0.000    0.000   -1.230   -1.230   -1.230
```

The warning gradients_without_spin_orbit means that spin–orbit coupling, which was left out, can change the field gradients at and near heavy atoms. The warning filled_band_counts_differ_across_k_points means that more bands are filled at some k-points than at others, as in a metal.

Where a site has several atoms, its value is their mean. Where r²SCAN gives a and HSE06 gives b, the result is (a + b)/2 ± |a − b|/2. That ± shows how much the choice of functional matters, together with the k-mesh where the two runs' meshes differ. It leaves out any error that both runs share, such as from the structure or from the atoms' vibrations. A value that rests on one functional names it and has no ±, which doesn't make it more certain.

The isomer shift between two sites of one isotope is δ = α Δρ, where Δρ is the difference between the electrons' densities at their nuclei. The factor α depends on how the nucleus's size changes when it is excited, and can have either sign. These runs don't give α, so no shift is stated in mm/s, and whether a spectrometer would resolve two sites is left open. The ratios between one element's differences in density are still those between its differences in isomer shift. A measured line also moves with the atoms' vibrations (the second-order Doppler shift), which isn't included.

Nearly all of the density at a nucleus comes from the innermost shells, which bonding hardly changes, and its total depends on the functional. So a difference is only taken within one functional, from a calculated site that serves as the element's zero. The zero for Zn is Zn1 of BaZn2Au3. There r²SCAN's total minus HSE06's is 166461.371 − 166419.750 = +41.621 e/Å³.

| Phase | Site | Atoms | r²SCAN | HSE06 | Density difference Δρ (e/Å³) |
| --- | --- | --- | --- | --- | --- |
| S248 | Zn1 | 1 | 166460.613 − 166461.371 = -0.758 | none | -0.76 (r²SCAN) |
| S248 | Zn2 | 1 | 166465.472 − 166461.371 = +4.101 | none | +4.10 (r²SCAN) |
| S248 | Zn3 | 1 | 166460.768 − 166461.371 = -0.603 | none | -0.60 (r²SCAN) |
| S248 | Zn4 | 1 | 166459.814 − 166461.371 = -1.557 | none | -1.56 (r²SCAN) |
| S248 | Zn5 | 1 | 166458.974 − 166461.371 = -2.397 | none | -2.40 (r²SCAN) |
| S248 | Zn6 | 1 | 166465.604 − 166461.371 = +4.233 | none | +4.23 (r²SCAN) |
| BaZn2Au5 | Zn1 | 4 | 166458.673 − 166461.371 = -2.698 | none | -2.70 (r²SCAN) |
| BaZn2Au5 | Zn2 | 4 | 166459.269 − 166461.371 = -2.102 | none | -2.10 (r²SCAN) |
| BaZn2Au3 | Zn1 | 4 | 166461.371 − 166461.371 = +0.000 | 166419.750 − 166419.750 = +0.000 | 0 (by definition) |
| ZnAu | Zn1 | 4 | 166455.379 − 166461.371 = -5.992 | 166414.010 − 166419.750 = -5.740 | -5.87 ± 0.13 |

Among the sites of Zn in S248, Zn5 and Zn6 lie farthest apart in density, and so in isomer shift. Their difference is 166458.974 − 166465.604 = -6.630 e/Å³ in r²SCAN. Between S248 and a competing phase, the two sites of Zn in the table that an isomer shift would separate least are Zn5 of S248 and Zn2 of BaZn2Au5. Their difference is 166458.974 − 166459.269 = -0.295 e/Å³ in r²SCAN.

The field gradient sets the quadrupole splitting, and our DFT code's is a second program's value to set beside VASP's. Each atom's tensor above is diagonalised by itself, and the site's eigenvalues are named so that |Vzz| ≥ |Vyy| ≥ |Vxx|. The asymmetry is η = (Vxx − Vyy)/Vzz. The eigenvalues are in 10²¹ V/m².

| Phase | Site | Functional | Vxx | Vyy | Vzz | η |
| --- | --- | --- | --- | --- | --- | --- |
| S248 | Zn1 | r²SCAN | +0.468 | +2.727 | -3.195 | (0.468 − 2.727)/(-3.195) = 0.707 |
| S248 | Zn2 | r²SCAN | +0.238 | +4.835 | -5.072 | (0.238 − 4.835)/(-5.072) = 0.906 |
| S248 | Zn3 | r²SCAN | +0.348 | +2.548 | -2.896 | (0.348 − 2.548)/(-2.896) = 0.760 |
| S248 | Zn4 | r²SCAN | +0.268 | +1.242 | -1.510 | (0.268 − 1.242)/(-1.510) = 0.645 |
| S248 | Zn5 | r²SCAN | +0.489 | +1.330 | -1.819 | (0.489 − 1.330)/(-1.819) = 0.462 |
| S248 | Zn6 | r²SCAN | +0.529 | +3.794 | -4.323 | (0.529 − 3.794)/(-4.323) = 0.755 |
| BaZn2Au5 | Zn1 | r²SCAN | +0.174 | +1.468 | -1.641 | (0.174 − 1.468)/(-1.641) = 0.789 |
| BaZn2Au5 | Zn2 | r²SCAN | -0.569 | -0.913 | +1.482 | (-0.569 − (-0.913))/1.482 = 0.232 |
| BaZn2Au3 | Zn1 | r²SCAN | +0.774 | +1.051 | -1.825 | (0.774 − 1.051)/(-1.825) = 0.152 |
| BaZn2Au3 | Zn1 | HSE06 | +0.685 | +0.901 | -1.586 | (0.685 − 0.901)/(-1.586) = 0.136 |
| ZnAu | Zn1 | r²SCAN | +1.164 | +1.164 | -2.328 | (1.164 − 1.164)/(-2.328) = 0.000 |
| ZnAu | Zn1 | HSE06 | +1.230 | +1.230 | -2.460 | (1.230 − 1.230)/(-2.460) = 0.000 |

Taken together, the runs give these gradients.

| Phase | Site | Atoms | Vzz (10²¹ V/m²) | η |
| --- | --- | --- | --- | --- |
| S248 | Zn1 | 1 | -3.19 (r²SCAN) | 0.71 (r²SCAN) |
| S248 | Zn2 | 1 | -5.07 (r²SCAN) | 0.91 (r²SCAN) |
| S248 | Zn3 | 1 | -2.90 (r²SCAN) | 0.76 (r²SCAN) |
| S248 | Zn4 | 1 | -1.51 (r²SCAN) | 0.65 (r²SCAN) |
| S248 | Zn5 | 1 | -1.82 (r²SCAN) | 0.46 (r²SCAN) |
| S248 | Zn6 | 1 | -4.32 (r²SCAN) | 0.76 (r²SCAN) |
| BaZn2Au5 | Zn1 | 4 | -1.64 (r²SCAN) | 0.79 (r²SCAN) |
| BaZn2Au5 | Zn2 | 4 | +1.48 (r²SCAN) | 0.23 (r²SCAN) |
| BaZn2Au3 | Zn1 | 4 | -1.71 ± 0.12 | 0.14 ± 0.01 |
| ZnAu | Zn1 | 4 | -2.39 ± 0.07 | 0.00 ± <0.01 |

The DFT code runs printed above had no spin, so they give no magnetic field at a nucleus.

## Pictures

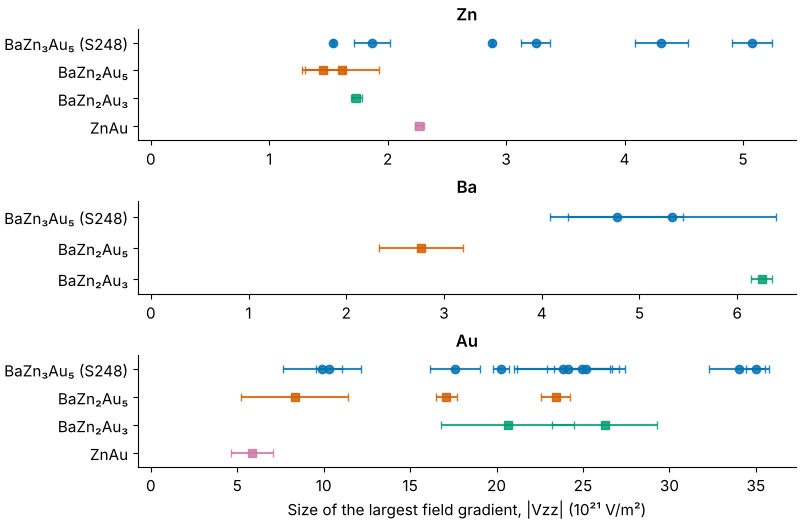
The size of the largest principal field gradient, |Vzz|, at each site of BaZn3Au5 (S248), as circles, and of its competing phases, as squares, in VASP's r²SCAN. A bar is the change to LAK. Each element has its own scale.

Each is the whole time from the start to the converged result. Like runs can differ several times over from one machine to another.

```
Our DFT code, r²SCAN, densities at the nuclei, BaZn3Au5 (S248), 18 atoms, 500 eV, 6×4×4 k-points: 0.65 min on 16 virtual CPU cores (Intel(R) Xeon(R) Processor)
Our DFT code, r²SCAN, densities at the nuclei, BaZn2Au5, 32 atoms, 500 eV, 5×4×3 k-points: 0.50 min on 16 virtual CPU cores (Intel(R) Xeon(R) Processor)
Our DFT code, r²SCAN, densities at the nuclei, BaZn2Au3, 12 atoms, 500 eV, 6×5×5 k-points: 0.17 min on 16 virtual CPU cores (Intel(R) Xeon(R) Processor)
Our DFT code, HSE06, densities at the nuclei, BaZn2Au3, 12 atoms, 500 eV, 4×3×3 k-points: 1.3 min on 16 virtual CPU cores (Intel(R) Xeon(R) Processor @ 2.50GHz)
Our DFT code, r²SCAN, densities at the nuclei, ZnAu, 8 atoms, 500 eV, 6×6×6 k-points: 0.12 min on 16 virtual CPU cores (Intel(R) Xeon(R) Processor)
Our DFT code, HSE06, densities at the nuclei, ZnAu, 8 atoms, 500 eV, 6×6×6 k-points: 1.0 min on 16 virtual CPU cores (Intel(R) Xeon(R) Processor @ 2.50GHz)
```

## Warnings and later runs

These are from the report's output for this calculation, and apply here too.

Warning: VASP freezes the atoms' inner shells, so their response is missing from its field gradients, and from their ±. In tests with a second program, our DFT code, freezing them usually left the gradients too small at Zn, often by more than such a ±. Any quadrupole coupling, splitting or resonance there would share that error.

Further known sources of error: the mesh of k-points or wave vectors; the PAW files or their frozen cores.
